# Inelastic neutron scattering: Mn3VSb3O13, polymorph F3

The nominal charges in Mn3VSb3O13 are Mn +2, V +5, Sb +5 and O -2.

The phonons here are calculated in the learned interatomic potential that was used for the structure search.

A neutron that creates a phonon loses that phonon's energy, so the scattering at each momentum transfer Q maps the spectrum. For one mode of angular frequency ω and eigenvector e, the strength is |Σ b·exp(−Q·U·Q/2)·(Q·e)/√m|²·(n + 1)·ħ/(2ω). Σ runs over the primitive cell's N atoms, b is the natural element's coherent scattering length in pymatgen's table, U the atom's mean square displacement, m its mass and n the mode's occupation. The dynamical matrix is taken at Q with the atoms' positions in its phases, so e already holds the phase factor through which the atoms interfere. S(Q, E) is the sum of the strengths in an energy bin, averaged over the directions of Q, and divided by N and by the bin's width. Modes under 0.1 THz are left out.

Polymorph F3's values are those of ordering F3-1 (P1, 20 atoms) alone. It stands for 100% of the weight at 300 K, which is its own and that of any other orderings that weren't calculated and are assigned to it. It is periodic, so disorder among the sites isn't included.

## Polymorph F3

The phonons are the learned potential's, from a supercell of 3560 atoms. In each of 40 shells of Q, 0.25 1/Å thick, 100 vectors were drawn at random. The table gives S(Q, E) in thousandths of fm² per meV and atom, averaged over ranges of Q in 1/Å. Empty rows are skipped. Below the optical modes the scattering comes from few of the vectors, and is the least sure. Warming fills the low modes, but its thermal factor also weakens every one-phonon line, so the warm spectrum can lie under the cold one at high energies.

| Energy (meV) | 20 K, Q 0 to 2 | 20 K, Q 2 to 4 | 20 K, Q 4 to 6 | 20 K, Q 6 to 8 | 20 K, Q 8 to 10 | 300 K, Q 2 to 10 |
| --- | --- | --- | --- | --- | --- | --- |
| 0.0 to 2.6 | 0.1 | 0.1 | 2.8 | 2.3 | 0.7 | 11.6 |
| 2.6 to 5.3 | 0.2 | 1.7 | 6.5 | 16.0 | 16.1 | 53.4 |
| 5.3 to 7.9 | 0.3 | 4.8 | 14.9 | 23.6 | 35.8 | 71.8 |
| 7.9 to 10.5 | 0.5 | 6.5 | 22.5 | 37.4 | 56.3 | 84.1 |
| 10.5 to 13.2 | 0.7 | 9.3 | 26.9 | 49.6 | 67.3 | 86.7 |
| 13.2 to 15.8 | 0.8 | 10.0 | 26.0 | 46.3 | 70.3 | 73.6 |
| 15.8 to 18.4 | 1.0 | 10.2 | 29.2 | 52.2 | 75.4 | 70.6 |
| 18.4 to 21.1 | 0.8 | 9.5 | 25.8 | 44.9 | 69.4 | 57.0 |
| 21.1 to 23.7 | 0.9 | 10.9 | 29.5 | 52.1 | 76.3 | 59.1 |
| 23.7 to 26.3 | 0.9 | 10.2 | 26.4 | 48.2 | 74.9 | 52.0 |
| 26.3 to 28.9 | 0.9 | 10.5 | 26.8 | 50.4 | 73.2 | 49.4 |
| 28.9 to 31.6 | 0.9 | 10.0 | 26.1 | 48.0 | 65.2 | 43.8 |
| 31.6 to 34.2 | 1.1 | 11.8 | 30.4 | 53.0 | 81.8 | 49.8 |
| 34.2 to 36.8 | 1.0 | 9.9 | 26.0 | 45.1 | 69.4 | 40.8 |
| 36.8 to 39.5 | 1.4 | 12.6 | 30.5 | 59.0 | 86.0 | 49.6 |
| 39.5 to 42.1 | 1.4 | 10.8 | 27.4 | 49.4 | 67.7 | 40.0 |
| 42.1 to 44.7 | 1.0 | 7.1 | 18.5 | 32.3 | 50.2 | 27.0 |
| 44.7 to 47.4 | 0.9 | 5.8 | 13.8 | 27.2 | 42.1 | 22.0 |
| 47.4 to 50.0 | 0.9 | 5.9 | 14.5 | 28.3 | 41.4 | 22.1 |
| 50.0 to 52.6 | 0.8 | 5.0 | 13.3 | 25.0 | 36.9 | 19.5 |
| 52.6 to 55.3 | 0.9 | 6.6 | 15.7 | 29.0 | 45.3 | 23.5 |
| 55.3 to 57.9 | 0.7 | 5.6 | 13.7 | 25.8 | 36.4 | 19.6 |
| 57.9 to 60.5 | 0.6 | 4.9 | 13.3 | 24.1 | 35.9 | 18.5 |
| 60.5 to 63.2 | 0.4 | 4.1 | 10.8 | 18.9 | 28.4 | 14.6 |
| 63.2 to 65.8 | 0.9 | 8.2 | 20.7 | 38.7 | 60.0 | 29.7 |
| 65.8 to 68.4 | 0.9 | 6.7 | 16.3 | 31.8 | 46.2 | 23.3 |
| 68.4 to 71.1 | 0.9 | 6.2 | 16.1 | 27.8 | 45.1 | 21.8 |
| 71.1 to 73.7 | 0.9 | 5.2 | 13.6 | 23.4 | 34.0 | 17.5 |
| 73.7 to 76.3 | 1.0 | 5.0 | 13.7 | 23.7 | 36.4 | 18.0 |
| 76.3 to 78.9 | 0.9 | 4.3 | 11.3 | 20.9 | 32.4 | 15.7 |
| 78.9 to 81.6 | 0.5 | 2.9 | 7.5 | 13.0 | 20.4 | 9.8 |
| 81.6 to 84.2 | 0.3 | 2.0 | 5.3 | 8.7 | 13.6 | 6.7 |
| 84.2 to 86.8 | 0.8 | 3.7 | 10.6 | 18.6 | 29.1 | 13.8 |
| 86.8 to 89.5 | 0.7 | 2.9 | 7.5 | 13.7 | 22.5 | 10.3 |
| 89.5 to 92.1 | 0.8 | 3.7 | 9.8 | 18.2 | 28.9 | 13.4 |
| 92.1 to 94.7 | 0.8 | 2.9 | 7.5 | 13.1 | 19.9 | 9.5 |
| 94.7 to 97.4 | 0.3 | 1.1 | 2.7 | 5.5 | 9.3 | 4.1 |
| 97.4 to 100.0 | 0.6 | 2.3 | 6.0 | 11.8 | 17.2 | 8.1 |
| 107.9 to 110.5 | 0.0 | 0.1 | 0.4 | 0.8 | 1.1 | 0.5 |
| 110.5 to 113.2 | 0.3 | 1.4 | 3.6 | 6.4 | 9.3 | 4.4 |
| 113.2 to 115.8 | 0.0 | 0.3 | 0.6 | 1.3 | 1.9 | 0.9 |

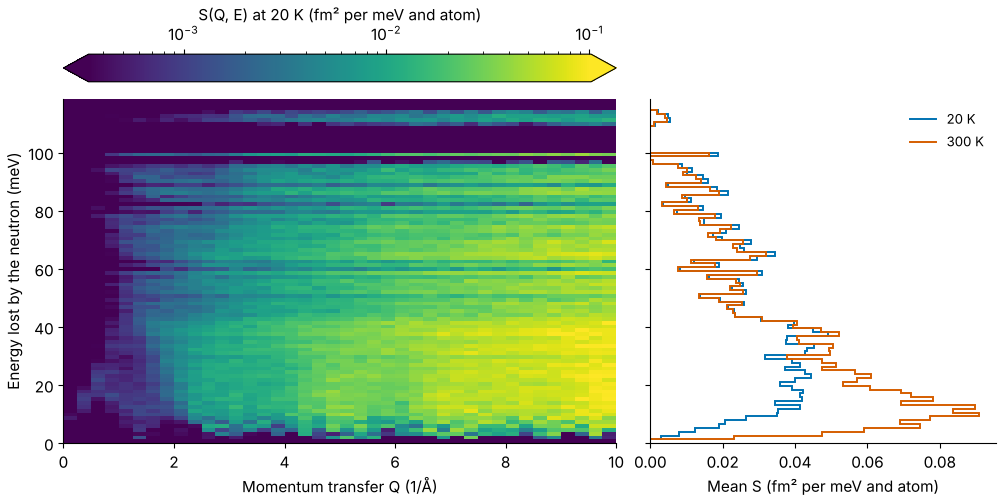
The coherent one-phonon scattering by a powder of F3 at 20 K (left, on a logarithmic scale), and its mean over Q from 2 to 10 1/Å at two temperatures (right). The speckle comes from sampling 100 vectors in each shell of Q.

These are the peaks of the mean spectrum at 20 K. A peak is a bin, 1.32 meV wide, that stands over three combined standard errors above the dip between it and any higher one. The search starts after the first bin that lies wholly above 0.1 THz, and at most the ten highest are listed.

| Energy (meV) | THz | S (fm² per meV and atom) | Standard error of S over ten batches of directions |
| --- | --- | --- | --- |
| 17.8 | 4.29 | 0.0421 | ±0.0010 |
| 23.0 | 5.57 | 0.0445 | ±0.0009 |
| 27.0 | 6.52 | 0.0413 | ±0.0008 |
| 33.6 | 8.11 | 0.0452 | ±0.0011 |
| 37.5 | 9.07 | 0.0490 | ±0.0007 |
| 48.0 | 11.61 | 0.0258 | ±0.0005 |
| 52.0 | 12.57 | 0.0263 | ±0.0006 |
| 58.6 | 14.16 | 0.0309 | ±0.0010 |
| 65.1 | 15.75 | 0.0343 | ±0.0011 |
| 69.1 | 16.70 | 0.0278 | ±0.0006 |

## Limits

The bars cover the sampling alone. Incoherent scattering, absorption, scattering by several phonons and the modes' widths are left out, as is which Q and E an instrument can reach. No separate long-range electric term is added to the phonons, so the splitting of longitudinal from transverse optical modes is missing at Γ and rough near it. The potential has no spins, and magnetic scattering is left out.
